# Growing a film: the amorphous limit and substrates: EuAs3W3O18, polymorph S1

The nominal charges in EuAs3W3O18 are Eu +3, As +5, W +6 and O -2.

Five copies of S1, of 100 atoms each, were melted in the learned potential at 3200 K, which is superheated and no melting point, and held there for 8 ps. Each liquid was relaxed as it stood, and also cooled from 2400 to 640 K at 55 K/ps and then relaxed.

To melt it, the crystal was expanded and heated in steps. The slowest element's mean square displacement in each step, as the median of the five, and then in each held liquid over its second half:
```
1200 K  0.43 Å²
1600 K  0.41 Å²
2000 K  1.88 Å²
2500 K  3.36 Å²
3200 K  5.69 Å²
in the liquids: 14.8 11.2 14.9 11.6 10.7 Å²
```

Energies in meV/atom at 0 K. Strongest Bragg peak (S1 has 0.59; above 0.5 not counted as a glass). Share of the nominal anions bonded to another one.
```
melt  quench   E - E(S1)  V/V(S1)  Bragg peak  paired anions
   1  at once     +247.3     1.13        0.21           0.11
   2  at once     +197.5     1.18        0.14           0.08
   3  at once     +235.4     1.18        0.12           0.11
   4  at once     +210.0     1.19        0.15           0.10  not fully relaxed
   5  at once     +231.5     1.20        0.14           0.11
   1  cooled      +191.7     1.23        0.11           0.11
   2  cooled      +166.4     1.33        0.11           0.08
   3  cooled      +203.4     1.20        0.13           0.11
   4  cooled      +170.1     1.26        0.14           0.08
   5  cooled      +207.0     1.41        0.14           0.11
at once: 5 glasses, lowest +197.5, mean +224.3, standard deviation 20.2
cooled: 5 glasses, lowest +166.4, mean +187.7, standard deviation 18.7
```

The samples are small and were cooled in picoseconds, so a real amorphous film would lie lower, and the limit is an upper bound. The standard deviation is between melts, and leaves out the error of the potential. Only lattices were compared, with nothing calculated of the interface or of reactions at it. Matches in large cells often arise by chance. The glasses have more bonds between anions than the crystal, so they aren't quite the same compound in another arrangement. The potential's own check rates its energies of these glasses as unusually uncertain.

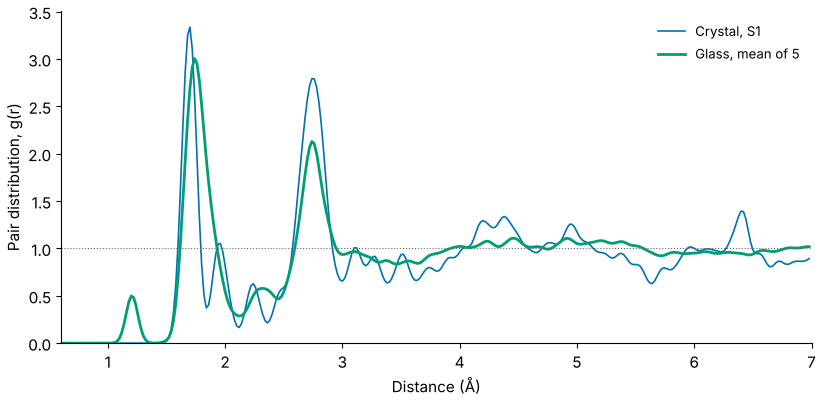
The pair distribution of all atoms in S1 and in the cooled glasses, broadened by 0.05 Å.

Each close polymorph's matches follow. Planes are indexed in the conventional cell on the first line, and a positive strain stretches the film.

```
S1: Cc, a b c 13.375 6.435 15.305, angles 90.0 93.1 90.0, from DFT
substrate  face        film plane  cells, film:substrate  area (Å²)  film's strains (%)
KBr        (0 0 1)     (0 0 1)                       2:4       85.5  +1.59 -2.26
CdTe       (0 0 1)     (0 0 1)                       2:4       85.1  +1.38 -2.46
MgF2       (0 0 1)     (0 0 1)                       2:4       84.5  +0.99 -2.83
MgO        (0 0 1)     (0 0 1)                      2:10       87.6  +2.87 -1.02
TiO2       (0 0 1)     (2 0 -1)                      1:5      105.0  +0.72 -1.01
ZnO        (0 0 0 1)   (2 0 1)                      1:12      108.5  +0.42 -1.42
substrates that match: 8 of 29, the first 6 shown
```

```
S2: C2, a b c 6.438 13.356 15.284, angles 90.0 90.0 90.0, from DFT
substrate  face        film plane  cells, film:substrate  area (Å²)  film's strains (%)
KBr        (0 0 1)     (0 0 1)                       2:4       85.5  +1.54 -2.11
CdTe       (0 0 1)     (0 0 1)                       2:4       85.1  +1.33 -2.31
MgF2       (0 0 1)     (0 0 1)                       2:4       84.5  +0.94 -2.69
MgO        (0 0 1)     (0 0 1)                      2:10       87.6  +2.82 -0.87
TiO2       (0 0 1)     (0 0 1)                       2:4       84.0  +0.67 -2.95
ZnO        (0 0 0 1)   (0 2 1)                      1:12      108.5  +0.65 +0.37
substrates that match: 9 of 29, the first 6 shown
```

```
S3: P1, a b c 6.450 7.408 7.666, angles 86.5 89.8 65.1, from DFT
substrate  face        film plane  cells, film:substrate  area (Å²)  film's strains (%)
CaF2       (1 1 1)     (0 1 0)                       1:4       50.7  +2.79 -0.16
MgF2       (0 0 1)     (0 1 1)                       1:3       63.3  +0.98 -1.29
CdTe       (0 0 1)     (0 1 1)                       1:3       63.8  +1.37 -0.91
TiO2       (0 0 1)     (0 1 1)                       1:3       63.0  +0.71 -1.56
KBr        (0 0 1)     (0 1 1)                       1:3       64.1  +1.58 -0.71
MgO        (0 0 1)     (0 0 1)                      2:10       87.6  +2.79 -1.65
substrates that match: 10 of 29, the first 6 shown
```

Those substrates' conventional cells, in Å, as relaxed in r²SCAN+rVV10:
```
KBr      Fm-3m     6.537 6.537 6.537
CdTe     F-43m     6.523 6.523 6.523
MgF2     P4_2/mnm  4.595 4.595 3.030
MgO      Fm-3m     4.187 4.187 4.187
TiO2     P4_2/mnm  4.583 4.583 2.951
ZnO      P6_3mc    3.231 3.231 5.201
CaF2     Fm-3m     5.413 5.413 5.413
```
